# Photoelasticity: Cs8Na8LiGaCuAgCl20, polymorph F2

The nominal charges in Cs8Na8LiGaCuAgCl20 are Cs +1, Na +1, Li +1, Ga +1, Cu +1, Ag +1 and Cl -1.

The state of this polymorph that was run is F2-1.

The modes are from r²SCAN+rVV10, and the response to a field from r²SCAN, in our DFT code.

A strain changes the refractive indices. The photoelastic tensor p is the slope of the inverse of ε∞ against the strain.

The relaxed cell was strained in each of the six ways, in both senses, with the atoms held at their fractional places. The stress in GPa, positive in tension, and the forces in eV/Å are from r²SCAN+rVV10 on a mesh of 3×3×3 k-points. ε∞ is from r²SCAN on a mesh of 2×2×2. Shears are engineering strains, and tensors are listed as xx, yy, zz, yz, xz and xy. Our DFT code returned:

```
strain xx +1%
stress 0.3911 0.1459 0.1146 -0.0199 -0.0120 -0.0127
ε∞ 2.604471 2.627943 2.621898 -0.031345 0.007200 -0.014179
Li1 -0.01072 0.01377 0.00807
Na1 -0.00468 0.00192 0.00302
Na2 -0.00357 -0.00254 0.00100
Na3 -0.01623 0.01277 0.00893
Na4 0.01286 -0.00416 -0.00370
Na5 0.00808 -0.00692 0.00433
Na6 0.01185 0.00083 -0.00137
Na7 0.01161 -0.00820 -0.00496
Na8 -0.00416 0.00033 0.00010
Cl1 0.00811 0.00109 -0.00258
Cl2 0.00907 -0.01510 0.01270
Cl3 -0.00967 -0.00358 -0.00206
Cl4 -0.00163 0.00047 -0.00199
Cl5 -0.02386 -0.00476 0.00144
Cl6 0.02046 0.00718 0.00651
Cl7 0.02165 0.00334 -0.00054
Cl8 0.02239 -0.02042 0.01257
Cl9 -0.01006 0.00496 -0.01206
Cl10 -0.07701 0.00321 -0.00241
Cl11 -0.00324 -0.00750 -0.00430
Cl12 -0.00402 0.00030 -0.00344
Cl13 0.06425 0.00769 -0.02057
Cl14 -0.00445 0.00145 0.00191
Cl15 0.00587 0.00726 -0.00022
Cl16 0.00506 0.00748 -0.01461
Cl17 -0.00876 -0.00603 0.00398
Cl18 -0.02437 -0.00120 0.00629
Cl19 0.00004 0.00050 0.00228
Cl20 -0.00520 0.00408 0.00325
Cu1 -0.00138 0.00143 0.02124
Ga1 0.03955 -0.00835 0.00605
Ag1 -0.00981 0.01160 -0.02252
Cs1 0.00643 0.00881 -0.00084
Cs2 -0.01061 -0.00517 0.01103
Cs3 -0.01031 -0.00024 -0.00881
Cs4 -0.01642 -0.01499 -0.00334
Cs5 0.01128 0.01340 -0.00805
Cs6 0.00695 -0.00667 0.00237
Cs7 0.00761 -0.00004 -0.00466
Cs8 -0.01295 0.00200 0.00581

strain xx -1%
stress -0.4270 -0.1547 -0.1214 0.0226 0.0146 0.0189
ε∞ 2.631986 2.656456 2.648385 -0.032116 0.004324 -0.015215
Li1 0.01334 -0.01528 -0.00861
Na1 0.00523 -0.00244 -0.00257
Na2 0.00348 0.00059 -0.00060
Na3 0.01856 -0.01324 -0.00965
Na4 -0.01385 0.00482 0.00467
Na5 -0.00948 0.00781 -0.00388
Na6 -0.01341 -0.00053 0.00280
Na7 -0.01330 0.00851 0.00551
Na8 0.00469 -0.00064 0.00046
Cl1 -0.00853 -0.00116 0.00154
Cl2 -0.00978 0.01680 -0.01467
Cl3 0.01056 0.00347 0.00118
Cl4 0.00181 0.00155 0.00416
Cl5 0.02619 0.00444 0.00044
Cl6 -0.02160 -0.00748 -0.00667
Cl7 -0.02387 -0.00321 0.00097
Cl8 -0.02745 0.02074 -0.01517
Cl9 0.00805 -0.00743 0.01312
Cl10 0.08565 -0.00366 0.00137
Cl11 0.00437 0.00844 0.00456
Cl12 0.00518 -0.00043 0.00296
Cl13 -0.07410 -0.00658 0.02190
Cl14 0.00541 -0.00128 -0.00337
Cl15 -0.00583 -0.00731 0.00032
Cl16 -0.00470 -0.00905 0.01480
Cl17 0.00998 0.00650 -0.00494
Cl18 0.02591 0.00040 -0.00730
Cl19 -0.00002 -0.00011 -0.00340
Cl20 0.00514 -0.00406 -0.00249
Cu1 0.00721 -0.00230 -0.02473
Ga1 -0.04803 0.00863 -0.00080
Ag1 0.01580 -0.01182 0.02226
Cs1 -0.00743 -0.00984 0.00137
Cs2 0.01091 0.00641 -0.01108
Cs3 0.01144 -0.00162 0.00834
Cs4 0.01854 0.01828 0.00083
Cs5 -0.01175 -0.01517 0.00944
Cs6 -0.00938 0.00942 -0.00376
Cs7 -0.00809 -0.00070 0.00553
Cs8 0.01312 -0.00147 -0.00501

strain yy +1%
stress 0.1468 0.4794 0.1342 -0.0166 0.0105 0.0326
ε∞ 2.604540 2.630014 2.622572 -0.032473 0.005196 -0.015249
Li1 -0.00135 -0.01061 0.01320
Na1 -0.00632 -0.02215 0.00654
Na2 0.00346 -0.00315 0.00231
Na3 0.00194 0.01525 -0.00426
Na4 0.00354 0.01815 -0.01422
Na5 -0.00239 -0.00980 -0.00545
Na6 -0.00512 -0.01304 0.01384
Na7 0.00274 0.01223 -0.00825
Na8 -0.00063 -0.00666 0.00060
Cl1 -0.00225 -0.00660 0.00207
Cl2 0.00062 0.01279 0.01548
Cl3 -0.00637 -0.02148 0.00734
Cl4 0.00357 0.03049 0.02361
Cl5 -0.00361 0.03666 -0.00489
Cl6 0.00261 -0.01267 0.00236
Cl7 0.01102 0.11071 0.00893
Cl8 -0.03794 -0.11550 0.02551
Cl9 -0.01170 -0.01075 -0.00808
Cl10 -0.01141 -0.00224 -0.00366
Cl11 -0.01297 -0.06592 -0.00763
Cl12 0.00617 0.01839 0.00095
Cl13 0.00575 0.02607 -0.01645
Cl14 0.00493 0.00806 0.00373
Cl15 0.01070 0.02315 -0.00776
Cl16 -0.00020 -0.00858 -0.01482
Cl17 0.00020 0.00390 0.00079
Cl18 -0.01079 -0.01751 0.01734
Cl19 -0.00010 -0.01177 -0.00705
Cl20 0.00618 0.01034 -0.01008
Cu1 0.02896 0.05895 -0.04065
Ga1 -0.00667 -0.04572 -0.02504
Ag1 0.03201 -0.00679 0.01804
Cs1 0.00234 -0.03413 0.00829
Cs2 0.00449 0.01408 -0.00279
Cs3 -0.01142 -0.01570 0.00601
Cs4 0.00565 0.01741 -0.00112
Cs5 -0.00118 0.00525 0.00691
Cs6 0.00078 0.00079 -0.01505
Cs7 0.00583 0.00994 0.00745
Cs8 -0.01105 0.00815 0.00579

strain yy -1%
stress -0.1538 -0.5258 -0.1426 0.0191 -0.0118 -0.0400
ε∞ 2.631935 2.654420 2.647660 -0.030924 0.006417 -0.014138
Li1 0.00127 0.01331 -0.01520
Na1 0.00747 0.02533 -0.00786
Na2 -0.00514 0.00147 -0.00171
Na3 -0.00102 -0.01335 0.00300
Na4 -0.00419 -0.02135 0.01726
Na5 0.00299 0.01111 0.00597
Na6 0.00596 0.01550 -0.01528
Na7 -0.00359 -0.01627 0.01023
Na8 0.00065 0.00757 0.00005
Cl1 0.00319 0.00713 -0.00346
Cl2 0.00064 -0.01485 -0.01624
Cl3 0.00682 0.02376 -0.00908
Cl4 -0.00357 -0.02985 -0.02317
Cl5 0.00334 -0.04083 0.00721
Cl6 -0.00194 0.01455 -0.00280
Cl7 -0.01143 -0.12501 -0.00993
Cl8 0.04080 0.12584 -0.03116
Cl9 0.01199 0.00996 0.00850
Cl10 0.01020 0.00242 0.00423
Cl11 0.01516 0.07256 0.00847
Cl12 -0.00682 -0.02032 -0.00113
Cl13 -0.00885 -0.02747 0.01782
Cl14 -0.00514 -0.00947 -0.00465
Cl15 -0.01131 -0.02496 0.00901
Cl16 0.00135 0.00821 0.01522
Cl17 0.00017 -0.00407 -0.00128
Cl18 0.01061 0.01839 -0.01919
Cl19 0.00006 0.01303 0.00654
Cl20 -0.00683 -0.01071 0.01169
Cu1 -0.02678 -0.06760 0.04371
Ga1 0.00827 0.05523 0.03401
Ag1 -0.03609 0.00513 -0.02386
Cs1 -0.00330 0.03847 -0.00898
Cs2 -0.00510 -0.01546 0.00388
Cs3 0.01121 0.01534 -0.00792
Cs4 -0.00601 -0.01974 -0.00082
Cs5 0.00098 -0.00533 -0.00713
Cs6 -0.00069 0.00149 0.01564
Cs7 -0.00664 -0.01125 -0.00741
Cs8 0.01134 -0.00792 -0.00435

strain zz +1%
stress 0.1163 0.1348 0.4453 -0.0075 -0.0147 0.0026
ε∞ 2.604841 2.629566 2.620672 -0.032873 0.006206 -0.014751
Li1 0.01350 0.00450 -0.00362
Na1 0.00150 0.00924 -0.02811
Na2 0.00192 -0.00422 -0.00254
Na3 0.01576 0.01960 0.00231
Na4 -0.00556 -0.00960 0.01869
Na5 0.00417 0.00731 0.01152
Na6 -0.00631 0.01982 -0.01262
Na7 -0.00455 -0.02266 0.01446
Na8 0.00032 -0.00001 0.00296
Cl1 0.00574 -0.00287 -0.00760
Cl2 -0.03758 -0.00030 0.02829
Cl3 0.00323 0.01044 -0.02355
Cl4 0.00094 0.02306 0.04885
Cl5 -0.00468 -0.01705 -0.00185
Cl6 0.00489 -0.00378 -0.01248
Cl7 -0.00141 0.01693 0.01137
Cl8 -0.00428 -0.00077 -0.00555
Cl9 -0.01442 -0.02107 -0.00299
Cl10 -0.00538 -0.00899 0.01969
Cl11 0.00232 -0.01966 -0.00320
Cl12 -0.00424 0.00071 0.01077
Cl13 0.04584 0.02537 -0.08948
Cl14 -0.00276 0.00588 -0.01727
Cl15 0.00067 -0.00694 0.02479
Cl16 0.00620 0.00397 -0.08360
Cl17 -0.00512 0.00360 0.01095
Cl18 -0.00272 0.00403 0.02303
Cl19 0.00482 -0.00011 0.00121
Cl20 -0.00824 -0.00309 0.02321
Cu1 -0.02516 -0.03674 0.04582
Ga1 -0.00054 0.00961 0.03502
Ag1 0.01546 -0.01635 -0.01010
Cs1 0.00673 0.00686 -0.01517
Cs2 -0.00396 -0.00421 0.00697
Cs3 0.00363 0.00095 -0.00518
Cs4 -0.00226 -0.00171 -0.00890
Cs5 0.00933 0.00446 0.00258
Cs6 -0.00410 0.00000 -0.00929
Cs7 0.00216 0.00286 -0.00132
Cs8 -0.00584 0.00095 0.00189

strain zz -1%
stress -0.1197 -0.1420 -0.4950 0.0089 0.0164 -0.0025
ε∞ 2.631594 2.654733 2.649686 -0.030490 0.005365 -0.014673
Li1 -0.01561 -0.00534 0.00660
Na1 -0.00178 -0.01071 0.03375
Na2 -0.00273 0.00184 0.00412
Na3 -0.01630 -0.02117 -0.00306
Na4 0.00640 0.01118 -0.02260
Na5 -0.00484 -0.00720 -0.01280
Na6 0.00628 -0.02214 0.01641
Na7 0.00502 0.02512 -0.01686
Na8 -0.00009 -0.00003 -0.00248
Cl1 -0.00558 0.00278 0.00742
Cl2 0.04210 0.00052 -0.02982
Cl3 -0.00352 -0.01201 0.02479
Cl4 -0.00087 -0.02334 -0.05039
Cl5 0.00463 0.01887 0.00450
Cl6 -0.00471 0.00424 0.01405
Cl7 0.00272 -0.01885 -0.01206
Cl8 0.00308 -0.00148 0.00427
Cl9 0.01465 0.02148 0.00366
Cl10 0.00336 0.01012 -0.02197
Cl11 -0.00279 0.02163 0.00297
Cl12 0.00467 -0.00122 -0.01275
Cl13 -0.05293 -0.02691 0.09707
Cl14 0.00322 -0.00613 0.01782
Cl15 -0.00086 0.00760 -0.02759
Cl16 -0.00581 -0.00634 0.09334
Cl17 0.00573 -0.00311 -0.01230
Cl18 0.00224 -0.00512 -0.02674
Cl19 -0.00517 0.00012 -0.00252
Cl20 0.00937 0.00396 -0.02386
Cu1 0.03493 0.04187 -0.05456
Ga1 0.00058 -0.00915 -0.03919
Ag1 -0.01779 0.01763 0.01064
Cs1 -0.00687 -0.00606 0.01682
Cs2 0.00314 0.00486 -0.00650
Cs3 -0.00374 -0.00201 0.00459
Cs4 0.00230 0.00345 0.00718
Cs5 -0.00937 -0.00593 -0.00259
Cs6 0.00325 0.00191 0.00877
Cs7 -0.00213 -0.00355 0.00145
Cs8 0.00583 -0.00137 0.00032

strain yz +2%
stress -0.0430 -0.0424 -0.0247 0.2670 0.0025 0.0293
ε∞ 2.618866 2.640831 2.633267 -0.028971 0.005768 -0.016025
Li1 0.01280 0.02883 0.00789
Na1 0.00538 0.01623 0.02075
Na2 0.00391 0.00195 -0.00640
Na3 0.00237 -0.00719 0.03749
Na4 -0.00607 -0.02978 -0.01525
Na5 -0.00911 -0.00235 0.00361
Na6 0.01591 0.02533 0.03882
Na7 -0.00526 -0.01655 -0.04840
Na8 0.00171 0.00006 0.00099
Cl1 0.00520 0.00060 -0.00479
Cl2 -0.00135 0.01483 0.00238
Cl3 0.00143 0.01222 0.01805
Cl4 0.00445 0.03447 0.03295
Cl5 0.01086 -0.01176 -0.02475
Cl6 -0.00094 0.00484 -0.01025
Cl7 0.00453 0.02206 0.04205
Cl8 0.01374 0.05230 -0.00162
Cl9 -0.02041 -0.01683 -0.04718
Cl10 0.00656 -0.00573 -0.01750
Cl11 -0.00174 -0.02087 -0.02848
Cl12 -0.00252 0.00430 0.00245
Cl13 -0.05076 -0.04083 0.04898
Cl14 -0.00146 0.00589 0.01082
Cl15 -0.00467 -0.01945 -0.01354
Cl16 0.00592 -0.03364 0.00625
Cl17 -0.00383 0.00399 0.00658
Cl18 0.00334 0.03676 0.00619
Cl19 0.00136 -0.01092 -0.00267
Cl20 -0.00094 -0.01598 -0.00669
Cu1 0.00014 -0.06115 -0.05610
Ga1 0.01798 -0.07556 0.03522
Ag1 -0.02002 0.08691 -0.07111
Cs1 -0.01564 0.01911 0.01241
Cs2 0.01846 -0.00759 -0.00595
Cs3 -0.02441 0.01399 0.00209
Cs4 0.02825 -0.00317 -0.00461
Cs5 -0.01649 0.01119 0.01323
Cs6 0.02796 -0.03457 -0.00039
Cs7 -0.02249 0.01589 0.01097
Cs8 0.01589 0.00216 0.00544

strain yz -2%
stress 0.0420 0.0290 0.0079 -0.2670 -0.0040 -0.0307
ε∞ 2.617750 2.643853 2.637316 -0.034515 0.005783 -0.013455
Li1 -0.01519 -0.02709 -0.01085
Na1 -0.00617 -0.01835 -0.02195
Na2 -0.00504 -0.00374 0.00702
Na3 -0.00441 0.00635 -0.03700
Na4 0.00739 0.03165 0.01922
Na5 0.00920 0.00237 -0.00292
Na6 -0.01684 -0.03059 -0.03819
Na7 0.00680 0.02050 0.04885
Na8 -0.00182 -0.00029 -0.00024
Cl1 -0.00400 -0.00046 0.00469
Cl2 0.00234 -0.01693 -0.00527
Cl3 -0.00106 -0.01273 -0.01923
Cl4 -0.00503 -0.03596 -0.03657
Cl5 -0.01057 0.01053 0.02478
Cl6 0.00208 -0.00414 0.01204
Cl7 -0.00397 -0.02489 -0.04460
Cl8 -0.01256 -0.04836 0.00123
Cl9 0.02071 0.01936 0.04762
Cl10 -0.00827 0.00512 0.01477
Cl11 0.00162 0.02350 0.02965
Cl12 0.00236 -0.00445 -0.00412
Cl13 0.04689 0.04002 -0.04181
Cl14 0.00114 -0.00922 -0.01202
Cl15 0.00463 0.02006 0.01342
Cl16 -0.00416 0.03514 -0.00384
Cl17 0.00333 -0.00490 -0.00771
Cl18 -0.00287 -0.03550 -0.00737
Cl19 -0.00165 0.01215 0.00144
Cl20 0.00026 0.01640 0.00729
Cu1 0.00738 0.06196 0.05563
Ga1 -0.01422 0.06660 -0.02375
Ag1 0.01541 -0.07731 0.06269
Cs1 0.01336 -0.01890 -0.01327
Cs2 -0.01809 0.00731 0.00826
Cs3 0.02206 -0.01280 -0.00303
Cs4 -0.02685 0.00200 0.00195
Cs5 0.01597 -0.01023 -0.01236
Cs6 -0.02630 0.03458 0.00244
Cs7 0.02185 -0.01557 -0.01291
Cs8 -0.01572 -0.00315 -0.00415

strain xz +2%
stress -0.0314 0.0211 -0.0378 0.0047 0.2195 -0.0354
ε∞ 2.619402 2.640760 2.634736 -0.031501 0.006230 -0.013881
Li1 0.01466 0.01751 0.02534
Na1 0.00527 0.00646 0.00667
Na2 -0.00202 0.00174 0.00655
Na3 0.01540 0.00652 0.03057
Na4 -0.00668 -0.00784 -0.01191
Na5 0.00656 -0.00565 0.00329
Na6 0.00261 0.01124 0.00054
Na7 -0.00769 -0.00560 -0.00838
Na8 -0.00185 0.00197 0.00157
Cl1 -0.00200 -0.00119 0.01535
Cl2 0.02413 -0.00159 -0.06845
Cl3 -0.00680 0.00360 0.00592
Cl4 -0.00836 0.00304 -0.00666
Cl5 -0.00024 0.00738 -0.01166
Cl6 0.01318 -0.00561 0.01649
Cl7 -0.00291 0.00122 -0.00810
Cl8 0.02358 0.01511 -0.01121
Cl9 -0.02809 -0.02140 -0.03616
Cl10 -0.00246 0.00832 -0.01365
Cl11 -0.00567 0.00080 0.01625
Cl12 -0.00564 0.00171 -0.00983
Cl13 -0.02986 -0.04183 0.07447
Cl14 0.00578 -0.00299 -0.00683
Cl15 0.00052 -0.00734 -0.00018
Cl16 -0.01828 -0.00023 0.02306
Cl17 0.01093 0.00131 -0.01256
Cl18 0.00990 0.00692 -0.00257
Cl19 0.00329 0.00281 0.00423
Cl20 0.01185 -0.00335 -0.02048
Cu1 0.02371 0.00742 -0.05472
Ga1 -0.00130 0.02819 -0.00823
Ag1 -0.02142 -0.03895 0.04852
Cs1 -0.01215 -0.01280 0.01226
Cs2 0.02405 0.01593 -0.01154
Cs3 -0.01996 -0.02172 0.01065
Cs4 -0.00139 0.02538 -0.00175
Cs5 -0.02359 -0.01438 0.01872
Cs6 0.01294 0.02513 -0.00746
Cs7 -0.01822 -0.02112 0.00498
Cs8 0.01823 0.01390 -0.01317

strain xz -2%
stress 0.0218 -0.0236 0.0245 -0.0017 -0.2154 0.0374
ε∞ 2.617374 2.643741 2.635782 -0.031976 0.005342 -0.015479
Li1 -0.01706 -0.01974 -0.02598
Na1 -0.00559 -0.00722 -0.00706
Na2 0.00080 -0.00393 -0.00620
Na3 -0.01534 -0.00789 -0.03168
Na4 0.00716 0.00830 0.01344
Na5 -0.00678 0.00617 -0.00256
Na6 -0.00294 -0.01211 -0.00017
Na7 0.00773 0.00629 0.00947
Na8 0.00175 -0.00204 -0.00111
Cl1 0.00155 0.00089 -0.01588
Cl2 -0.01980 0.00207 0.06160
Cl3 0.00628 -0.00379 -0.00632
Cl4 0.00805 -0.00004 0.00867
Cl5 0.00128 -0.00691 0.01121
Cl6 -0.01338 0.00528 -0.01590
Cl7 0.00384 -0.00073 0.00775
Cl8 -0.02550 -0.01489 0.00830
Cl9 0.03110 0.02325 0.03510
Cl10 0.00308 -0.00843 0.01176
Cl11 0.00448 -0.00015 -0.01549
Cl12 0.00674 -0.00184 0.00906
Cl13 0.02682 0.04041 -0.06491
Cl14 -0.00480 0.00290 0.00766
Cl15 0.00001 0.00756 0.00049
Cl16 0.01709 -0.00163 -0.02257
Cl17 -0.00945 -0.00026 0.01162
Cl18 -0.01054 -0.00704 0.00275
Cl19 -0.00367 -0.00283 -0.00544
Cl20 -0.01048 0.00377 0.01921
Cu1 -0.01800 -0.00520 0.04423
Ga1 0.00005 -0.03011 0.01412
Ag1 0.02134 0.03992 -0.04385
Cs1 0.00692 0.01211 -0.01215
Cs2 -0.02007 -0.01576 0.01075
Cs3 0.01617 0.01999 -0.00966
Cs4 0.00368 -0.02493 0.00002
Cs5 0.01983 0.01419 -0.01698
Cs6 -0.00989 -0.02334 0.00685
Cs7 0.01358 0.02115 -0.00419
Cs8 -0.01606 -0.01345 0.01385

strain xy +2%
stress -0.0408 0.0620 0.0028 0.0316 -0.0372 0.2785
ε∞ 2.620693 2.642189 2.635085 -0.033146 0.006698 -0.015955
Li1 0.02902 -0.00391 0.01640
Na1 0.00462 -0.01333 0.00395
Na2 -0.00068 0.00715 0.00167
Na3 0.03587 0.00486 0.00593
Na4 -0.01040 0.00676 -0.00880
Na5 -0.01133 -0.00597 -0.00713
Na6 -0.00300 -0.00618 0.01497
Na7 -0.01650 0.00490 -0.00722
Na8 0.00118 -0.00326 0.00176
Cl1 -0.00202 -0.00421 -0.00048
Cl2 -0.03206 0.00679 0.00475
Cl3 -0.00403 -0.01086 0.00551
Cl4 -0.00060 0.01012 0.00843
Cl5 0.00262 -0.01066 0.00662
Cl6 0.00654 0.01721 -0.00666
Cl7 -0.00339 0.03160 0.00471
Cl8 -0.02942 -0.07154 0.01689
Cl9 0.01053 -0.03840 -0.02232
Cl10 -0.00217 -0.01602 0.00288
Cl11 -0.00522 -0.01698 -0.00475
Cl12 0.00516 0.01150 0.00298
Cl13 0.00422 0.00192 -0.03672
Cl14 -0.00237 0.00961 -0.00184
Cl15 0.01146 0.02022 -0.00656
Cl16 0.01189 -0.00110 -0.00008
Cl17 -0.00883 -0.00048 0.00080
Cl18 0.00061 -0.02193 0.00573
Cl19 0.00012 -0.00027 0.00188
Cl20 0.00611 0.01059 -0.00150
Cu1 0.00409 0.04465 -0.00470
Ga1 0.00492 -0.04030 0.03122
Ag1 0.01066 0.07224 -0.04352
Cs1 0.02094 0.01385 -0.01327
Cs2 -0.01430 0.00865 0.01665
Cs3 -0.00422 -0.01590 -0.01761
Cs4 -0.03530 0.01213 0.02577
Cs5 0.02762 -0.00389 -0.01495
Cs6 -0.01461 -0.00566 0.02700
Cs7 0.00038 0.01448 -0.02214
Cs8 0.00190 -0.01837 0.01359

strain xy -2%
stress 0.0223 -0.0825 -0.0073 -0.0285 0.0356 -0.2731
ε∞ 2.616050 2.642416 2.635243 -0.030312 0.004927 -0.013607
Li1 -0.02801 0.00244 -0.01865
Na1 -0.00424 0.01401 -0.00429
Na2 -0.00121 -0.01083 -0.00108
Na3 -0.03253 -0.00681 -0.00661
Na4 0.01012 -0.00720 0.01081
Na5 0.01169 0.00793 0.00759
Na6 0.00191 0.00794 -0.01415
Na7 0.01601 -0.00547 0.00823
Na8 -0.00126 0.00274 -0.00122
Cl1 0.00389 0.00472 -0.00115
Cl2 0.02901 -0.00407 -0.00562
Cl3 0.00452 0.01086 -0.00698
Cl4 0.00260 -0.00809 -0.00624
Cl5 -0.00156 0.01025 -0.00614
Cl6 -0.00541 -0.01813 0.00540
Cl7 0.00245 -0.03122 -0.00375
Cl8 0.02763 0.07664 -0.02095
Cl9 -0.01027 0.03572 0.02545
Cl10 0.00255 0.01680 -0.00320
Cl11 0.00336 0.02184 0.00544
Cl12 -0.00658 -0.01345 -0.00312
Cl13 -0.00567 -0.00255 0.04037
Cl14 0.00010 -0.00856 0.00090
Cl15 -0.01203 -0.02106 0.00757
Cl16 -0.01000 0.00035 -0.00045
Cl17 0.00791 0.00084 -0.00120
Cl18 0.00041 0.02240 -0.00703
Cl19 -0.00013 0.00039 -0.00342
Cl20 -0.00676 -0.01137 0.00281
Cu1 0.00121 -0.04901 0.00291
Ga1 -0.00606 0.03921 -0.02433
Ag1 -0.01122 -0.07593 0.03857
Cs1 -0.02162 -0.00983 0.01158
Cs2 0.01306 -0.00958 -0.01485
Cs3 0.00638 0.01836 0.01671
Cs4 0.03549 -0.01279 -0.02672
Cs5 -0.02673 0.00392 0.01459
Cs6 0.01360 0.00519 -0.02779
Cs7 -0.00103 -0.01290 0.02130
Cs8 -0.00160 0.01630 -0.01142
```

For the strain xx, ε∞ xx has the slope (2.604471 − 2.631986)/0.02 = -1.3757. The slope of the inverse is −ε∞⁻¹ (slope) ε∞⁻¹. Here and for the indices, ε∞ is the unstrained one of the permittivity's run, from a mesh of 2×2×2, whose xx, yy, zz, yz, xz and xy are 2.6225, 2.6453, 2.6362, -0.0321, 0.0055, -0.0151. With the light's pairs xx, yy, zz, yz, xz and xy as rows and the strains as columns, and averaged over the symmetry, p with the atoms held is:

```
 0.200   0.199   0.195  -0.004  -0.007  -0.017
 0.204   0.175   0.180   0.010   0.011   0.001
 0.191   0.181   0.209   0.014   0.004   0.001
-0.001   0.015   0.022  -0.020  -0.002   0.010
-0.022   0.008  -0.007   0.000  -0.003  -0.006
-0.005   0.010   0.003   0.009  -0.006   0.008
```

The strain's forces shift the atoms by the inverse of the force constants times those forces, and the Raman tensors turn the shifts into a further change of ε∞, 4π/V times their product. That adds:

```
 0.036   0.037   0.028  -0.005   0.002  -0.001
 0.022   0.062   0.042   0.001   0.004   0.009
 0.027   0.011   0.027  -0.023  -0.019  -0.014
-0.001  -0.001  -0.006   0.003   0.001   0.003
 0.008  -0.009   0.004   0.003  -0.009  -0.001
-0.002   0.003  -0.005  -0.001   0.002  -0.015
```

So the whole tensor is:

```
 0.236   0.236   0.223  -0.008  -0.005  -0.018
 0.225   0.237   0.223   0.012   0.015   0.010
 0.217   0.192   0.237  -0.009  -0.015  -0.013
-0.002   0.015   0.016  -0.017  -0.001   0.013
-0.014  -0.001  -0.003   0.003  -0.012  -0.007
-0.007   0.013  -0.002   0.008  -0.004  -0.006
```

The strain zz was repeated from a mesh of 3×3×3, which returned these values of ε∞ for its two senses:

```
2.609041 2.632680 2.621864 -0.033240 0.005895 -0.015109
2.635974 2.657907 2.651030 -0.030890 0.005014 -0.015031
```

Its largest entry is p₃₃ = 0.237. The tests of the frequencies move the ions' part by up to 0.0000, and the Raman tensors' error by up to 0.0036. That repeat moves its column by up to 0.0013. In quadrature, and rounded up, that is ±0.004. The cutoff and the size of the strains weren't tested.

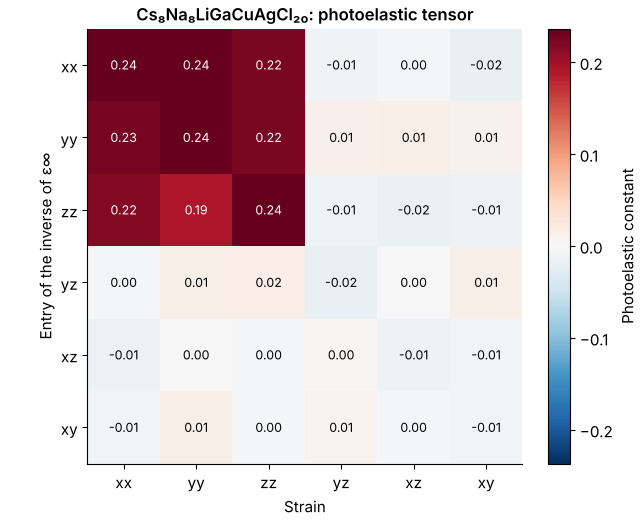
The photoelastic constants of polymorph F2 of Cs8Na8LiGaCuAgCl20, with the atoms free: the change of each entry of the inverse of ε∞ for each strain.

The same stresses and forces give the elastic constants in GPa, with the atoms free:

```
27.9  15.5   9.4  -0.8   0.2  -0.5
15.5  29.8  13.4  -0.7   0.2   1.8
 9.4  13.4  30.4  -0.8   0.5  -1.9
-0.8  -0.7  -0.8   6.7  -1.2   0.6
 0.2   0.2   0.5  -1.2   6.4  -1.3
-0.5   1.8  -1.9   0.6  -1.3   8.1
```

Their inverse gives the strains for a pressure of 1 GPa as -2.2021, -1.2740, -2.0840, -0.5964, 0.1261, -0.2977%. Through p, ε∞ then changes by 0.08768, 0.08880 and 0.08395 along x, y and z, and over 2n that is 0.02707, 0.02730 and 0.02585 in the index for each GPa.

Sound bends light in proportion to n⁶p²/ρv³. The density ρ is 3149 kg/m³, and the speed v of a compression along each axis, taken as √(C/ρ) with that axis's own constant, is 2975, 3076 and 3107 m/s. With the light's polarisation as rows and the sound's direction as columns, the figures in 10⁻¹⁵ s³/kg are:

```
12.11  10.99   9.47
11.32  11.32   9.72
10.43   7.37  10.87
```

That leaves out the coupling to shear waves along an axis of low symmetry.

The error bars are numerical, and rounded up. They leave out the functional's own error, which is usually the larger, and all effects of temperature.

These are this log's own runs. The modes and the unstrained crystal's tensors are from those of the earlier logs, whose wall times name their builds.

```
Our DFT code, r²SCAN+rVV10, the stress and forces of a strained cell: 40 atoms (P1 at rest), 3×3×3 k-points, 500 eV, 24 s (median of 12 runs) on one NVIDIA H100 GPU
Our DFT code, r²SCAN, ε∞ of a strained cell: 40 atoms (P1 at rest), 2×2×2 k-points, 500 eV, 68 s (median of 12 runs) on one NVIDIA H100 GPU; the unmoved cell's ε∞ took 6 s, but in a newer build
Our DFT code, r²SCAN, ε∞ of a strained cell, from a finer mesh: 40 atoms (P1 at rest), 3×3×3 k-points, 500 eV, 138 s (median of 2 runs) on one NVIDIA H100 GPU
```
